# The vibrations of Be3V3Cu2IO12

The nominal charges in Be3V3Cu2IO12 are Be +2, V +5, Cu +2, I -1 and O -2. These are the harmonic vibrations of its low states, in a learned interatomic potential.

## S1, at 0.0 meV/atom

Harmonic phonons, in a supercell of 84 atoms: the mean frequency is 13.04 THz and the highest 31.40 THz.
At the few wave vectors tested for instability, no mode lies below 0.3i THz.
The zero-point energy is 80.9 meV/atom. The vibrational free energy is 54.0 meV/atom at 300 K and -142.1 at 900 K, with entropies of 2.21 and 5.00 k per atom.

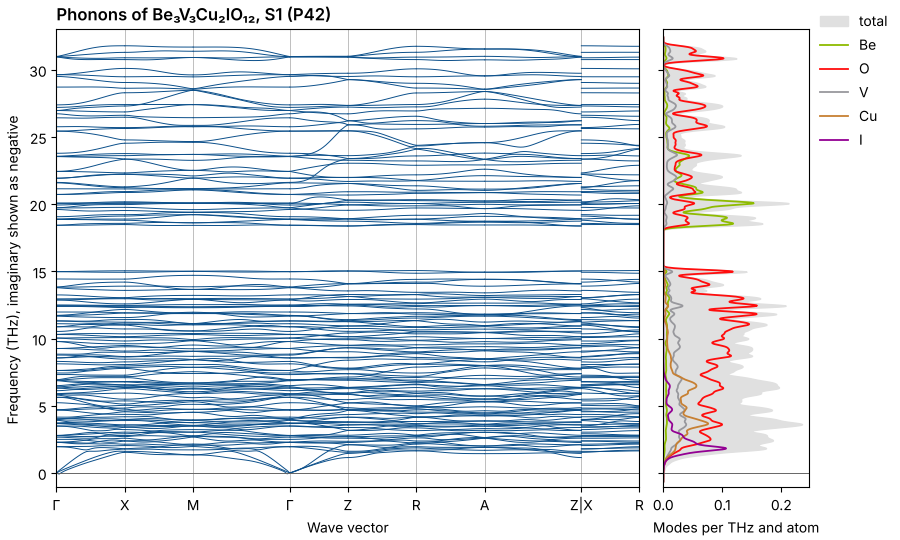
The phonon dispersion of S1, the lowest state, and its density of states by element, from finite displacements in a supercell of 336 atoms in the learned potential, with no splitting of longitudinal and transverse optical modes at Γ. No branch is imaginary by more than 0.1i THz. The top tenth of the frequency range, which ends near 31.8 THz, is 79% O by kinetic energy, and the lowest 15% of the modes are 36% O, 25% I and 21% Cu.

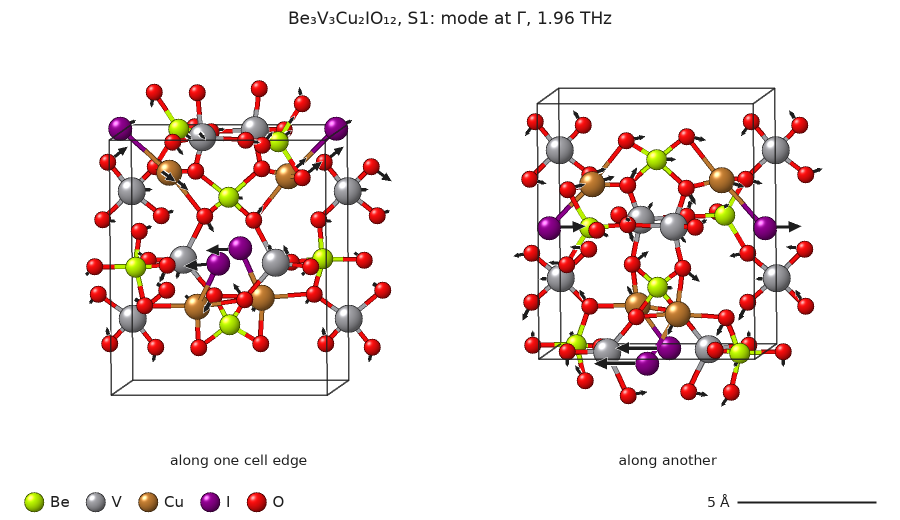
The lowest optical mode at Γ, in S1: 1.96 THz (65 cm⁻¹). By kinetic energy it is 75% I and 11% O. The arrows give the atoms' displacements, much enlarged and seen along two edges of the cell. Those under 15% of the largest are left out.

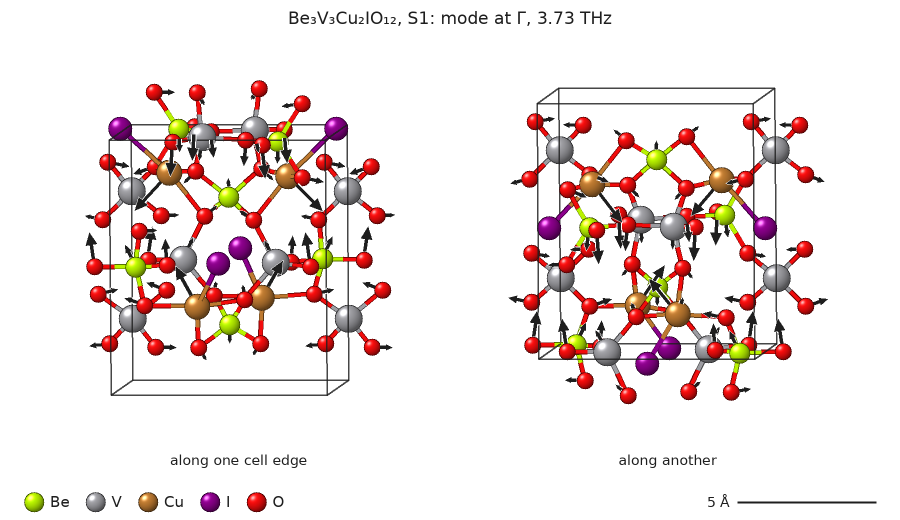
The mode at Γ in which Cu carries most of the motion, in S1: 3.73 THz (124 cm⁻¹). By kinetic energy it is 74% Cu and 20% O. The arrows give the atoms' displacements, much enlarged and seen along two edges of the cell. Those under 15% of the largest are left out.

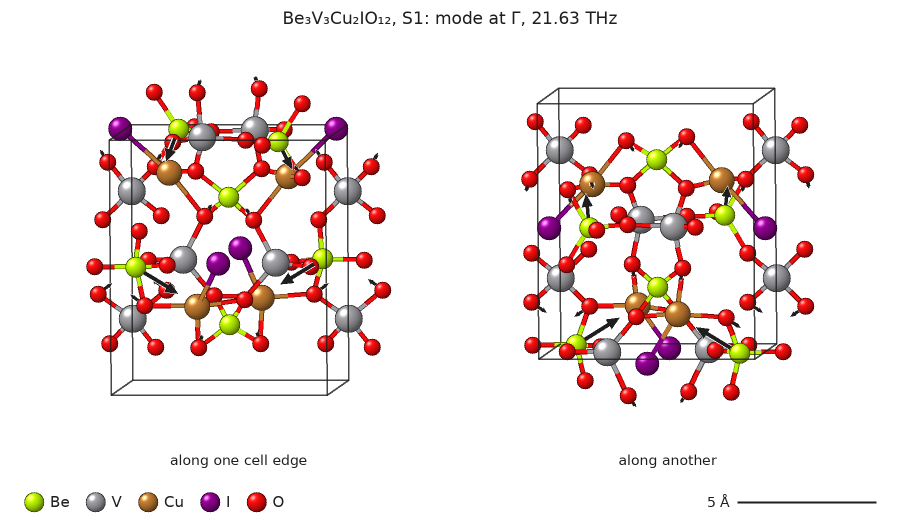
The mode at Γ in which Be carries most of the motion, in S1: 21.63 THz (721 cm⁻¹). By kinetic energy it is 80% Be and 18% O. The arrows give the atoms' displacements, much enlarged and seen along two edges of the cell. Those under 15% of the largest are left out.

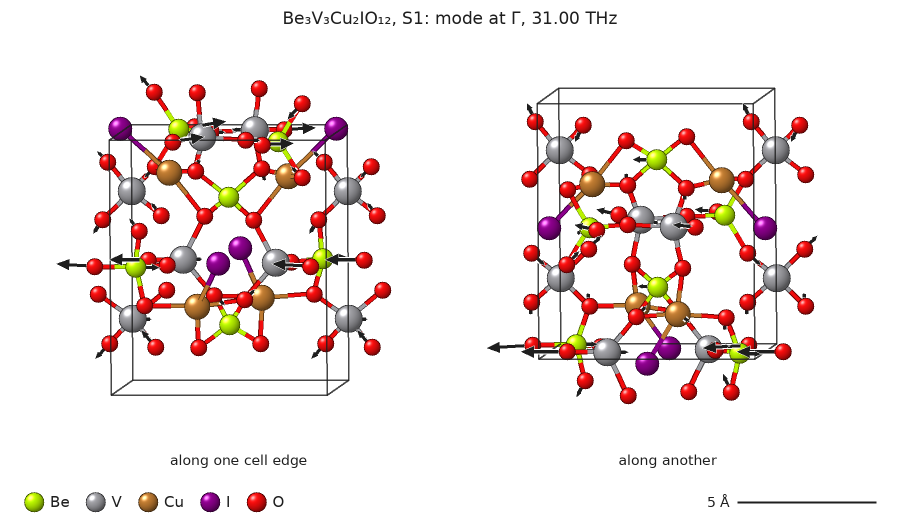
The highest mode at Γ, in S1: 31.00 THz (1034 cm⁻¹). By kinetic energy it is 78% O and 16% V. The arrows give the atoms' displacements, much enlarged and seen along two edges of the cell. Those under 15% of the largest are left out.

## S2, at +4.9 meV/atom

Harmonic phonons, in a supercell of 84 atoms: the mean frequency is 13.03 THz and the highest 31.44 THz.
This small supercell only interpolates most wave vectors, so imaginary modes in it are weak evidence of instability. They came out at q = (0, 0.5, 0), 0.66i THz (its cell is too large to follow).
The zero-point energy is 80.8 meV/atom. The vibrational free energy is 52.4 meV/atom at 300 K and -147.4 at 900 K, with entropies of 2.29 and 5.07 k per atom.

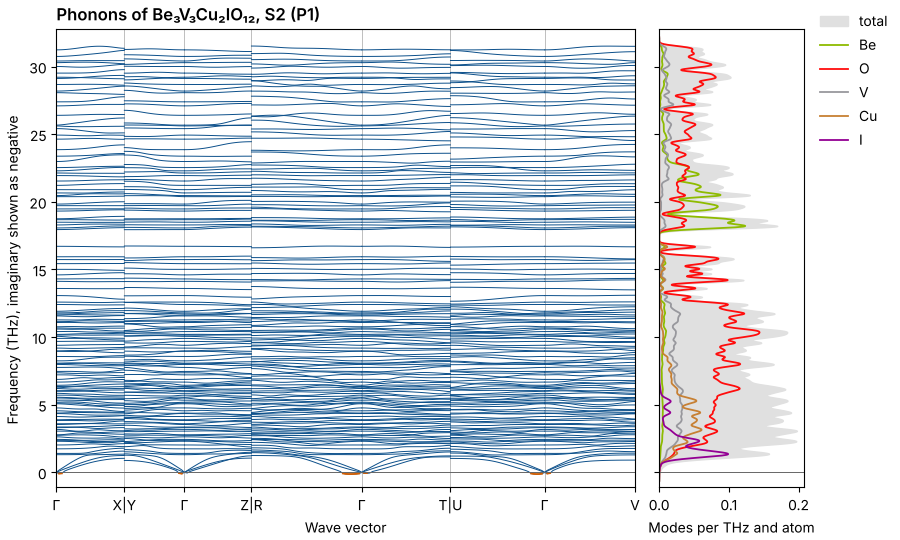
The phonon dispersion of S2, at +4.9 meV/atom, and its density of states by element, from finite displacements in a supercell of 336 atoms in the learned potential, with no splitting of longitudinal and transverse optical modes at Γ. A branch dips to 0.13i THz, but only where it is interpolated: at the wave vectors that the supercell holds, none is imaginary. The search's smaller supercell had given 0.66i THz at q = (0, 0.5, 0), which this one doesn't bear out. The top tenth of the frequency range, which ends near 31.5 THz, is 78% O by kinetic energy, and the lowest 15% of the modes are 34% O, 27% I and 23% Cu.

## S3, at +7.5 meV/atom

Harmonic phonons, in a supercell of 84 atoms: the mean frequency is 13.00 THz and the highest 32.11 THz.
This small supercell only interpolates most wave vectors, so imaginary modes in it are weak evidence of instability. They came out at q = (0, 0.5, 0.5), 0.77i THz (its cell is too large to follow).
The zero-point energy is 80.7 meV/atom. The vibrational free energy is 50.9 meV/atom at 300 K and -152.0 at 900 K, with entropies of 2.35 and 5.13 k per atom.

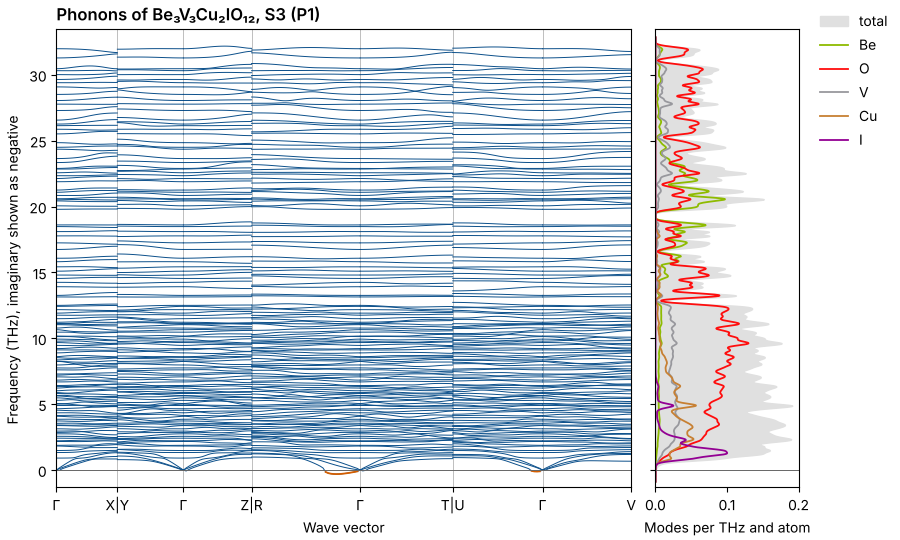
The phonon dispersion of S3, at +7.5 meV/atom, and its density of states by element, from finite displacements in a supercell of 336 atoms in the learned potential, with no splitting of longitudinal and transverse optical modes at Γ. A branch dips to 0.31i THz, but only where it is interpolated: at the wave vectors that the supercell holds, none is imaginary. The search's smaller supercell had given 0.77i THz at q = (0, 0.5, 0.5), which this one doesn't bear out. The top tenth of the frequency range, which ends near 32.2 THz, is 76% O by kinetic energy, and the lowest 15% of the modes are 33% O, 28% I and 24% Cu.
